# The search for the structures of TaVAu2O6

The nominal charges in TaVAu2O6 are Ta +5, V +5, Au +1 and O -2. A search relaxed 38430 starts, in cells of up to 60 atoms, and found 3459 distinct states, numbered from the lowest. These energies come from a learned interatomic potential, not from DFT, and are for static structures at zero pressure. They are in meV per atom above the lowest state. A structure is given by its space group, its conventional cell in Å and degrees, and one atom of each site, with its Wyckoff position and fractional coordinates. Wave vectors and meshes refer to the primitive cell that was calculated, which isn't always the one printed. An atom's neighbours are those within 1.2 times the distance of its nearest, with each distance scaled by the two atoms' covalent radii, and any within the sum of those radii.

## The course of the search

Of the states, 5 lie within 5 meV/atom of the lowest, 12 within 10, 271 within 25, 1048 within 50 and 2065 within 100. After the first search, 3 more lineages each began from starts of their own, and then all were merged. Before the merger the first search ended at 0.0 meV/atom, and the others at 0.0, +0.9 and +44.0. No start reached the lowest state directly: it came from changing or reordering another. Within 50 meV/atom of it, starts reached 1046 states, 611 of them only once and 120 twice. By the Chao1 estimate about 1540 more in that range were missed.

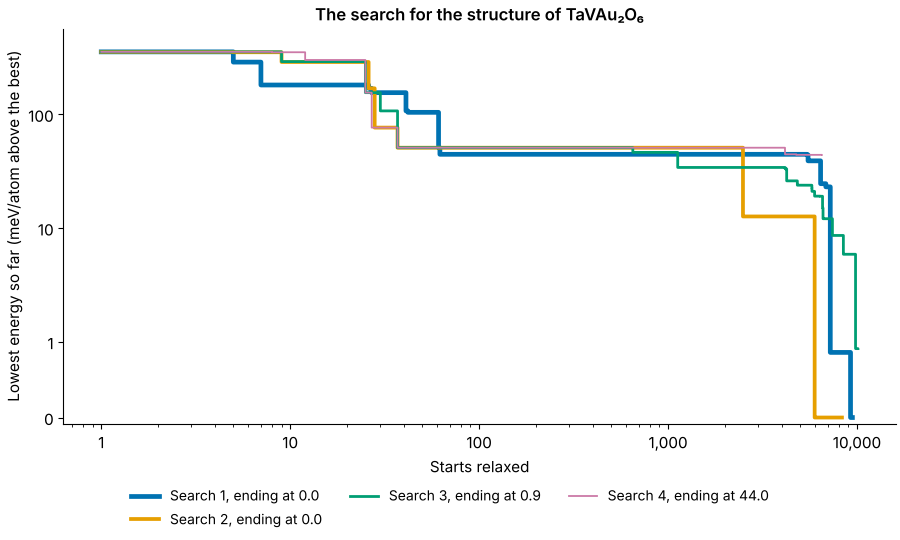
The lowest energy against the number of starts in 4 independent searches, which ended at 0.0, 0.0, 0.9 and 44.0 meV/atom above the lowest state. They were then merged, and 3,960 more starts, not shown, found nothing lower. The energy axis is linear up to 1 meV/atom and logarithmic above.

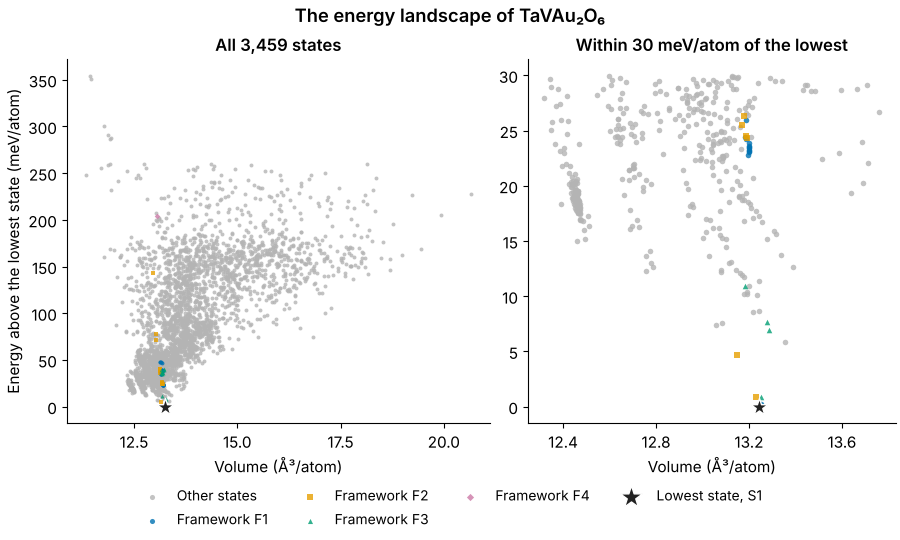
The energy and volume of the 3,459 states that the search relaxed fully, of which 407 lie within 30 meV/atom of the lowest. The lowest, S1, has space group P-1 and 13.24 Å³/atom. Only the lower starts were followed to the end, so high states are under-counted. A framework's colour marks any state that loosely matches its geometry, in a cell of any size.

## The low-lying structures

S1, with 20 atoms in the cell that was calculated:
P-1; a 5.290, b 5.790, c 8.791, α 80.6, β 85.6, γ 89.9
Ta 2i 0.404 0.281 0.373
V 2i 0.024 0.797 0.303
Au 2i 0.745 0.378 0.993
Au 2i 0.756 0.876 0.989
O 2i 0.795 0.935 0.750
O 2i 0.341 0.681 0.778
O 1f 0.500 0.000 0.500
O 1h 0.500 0.500 0.500
O 2i 0.957 0.749 0.494
O 2i 0.199 0.555 0.246
O 2i 0.254 0.180 0.777
Ta has 6 O at 1.81–2.15 Å; V has 4 O at 1.66–1.80 Å; Au has 2 O at 2.00–2.07 Å.
Volume 13.24 Å³/atom. Energy 0.0 meV/atom.
By those neighbours, the Ta polyhedra share corners with one another and form chains; no two V share an anion; no two Au share an anion. All the bonds between cations and anions together form a three-dimensional network.

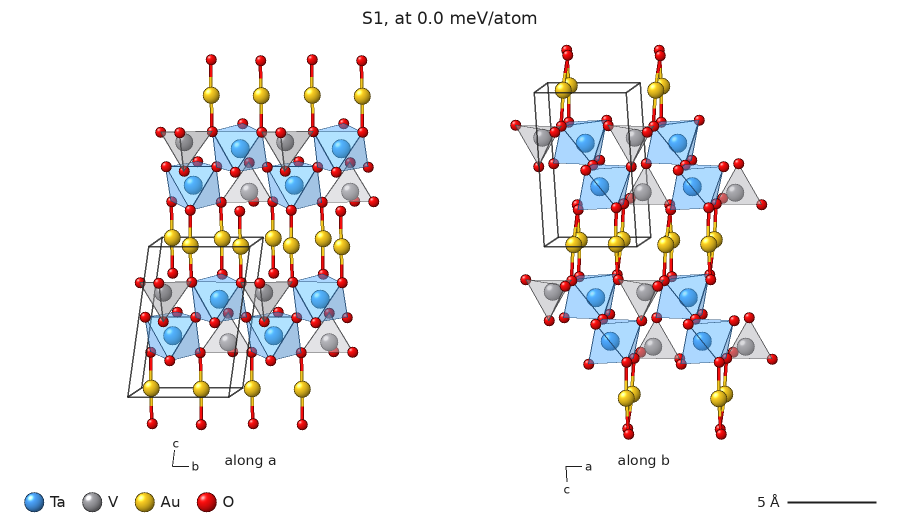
S1, at 0.0 meV/atom, seen along a (left) and along b (right), with its conventional cell outlined. Polyhedra are drawn round Ta and V.

S2, with 40 atoms in the cell that was calculated:
P21/c; a 5.790, b 5.291, c 17.547, α 90.0, β 99.6, γ 90.0
Ta 4e 0.782 0.388 0.563
V 4e 0.298 0.500 0.098
Au 4e 0.122 0.171 0.746
Au 4e 0.625 0.318 0.244
O 4e 0.318 0.712 0.639
O 4e 0.571 0.334 0.125
O 4e 0.751 0.044 0.497
O 2a 0.000 0.000 0.000
O 4e 0.182 0.125 0.861
O 4e 0.939 0.824 0.373
O 2b 0.500 0.500 0.500
Ta has 6 O at 1.81–2.16 Å; V has 4 O at 1.66–1.80 Å; Au has 2 O at 2.00–2.07 Å.
Volume 13.25 Å³/atom. Energy +0.2 meV/atom.
By those neighbours, the Ta polyhedra share corners with one another and form chains; no two V share an anion; no two Au share an anion. All the bonds between cations and anions together form a three-dimensional network.

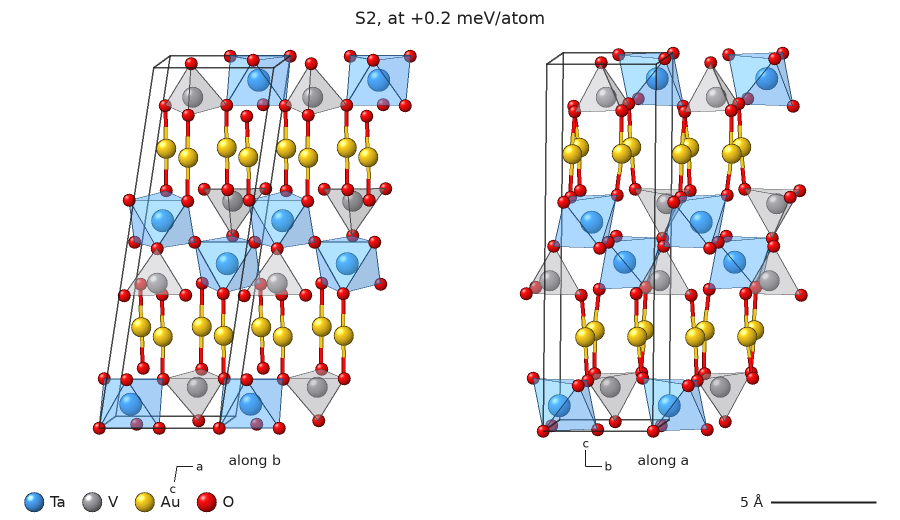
S2, at +0.2 meV/atom, seen along b (left) and along a (right), with its conventional cell outlined. Polyhedra are drawn round Ta and V.

S3, with 20 atoms in the cell that was calculated:
C2/m; a 17.704, b 5.786, c 5.300, α 90.0, β 102.8, γ 90.0
Ta 4i 0.813 0.500 0.163
V 4i 0.847 0.000 0.565
Au 2b 0.000 0.500 0.000
Au 2a 0.000 0.000 0.000
Au 4h 0.000 0.253 0.500
O 8j 0.622 0.755 0.577
O 4i 0.613 0.000 0.018
O 4e 0.750 0.750 0.000
O 4i 0.751 0.000 0.536
O 4i 0.616 0.500 0.116
Ta has 6 O at 1.80–2.15 Å; V has 4 O at 1.67–1.80 Å; Au has 2 O at 1.97–2.10 Å.
Volume 13.23 Å³/atom. Energy +0.9 meV/atom.
By those neighbours, the Ta polyhedra share corners with one another and form chains; no two V share an anion; no two Au share an anion. All the bonds between cations and anions together form a three-dimensional network.

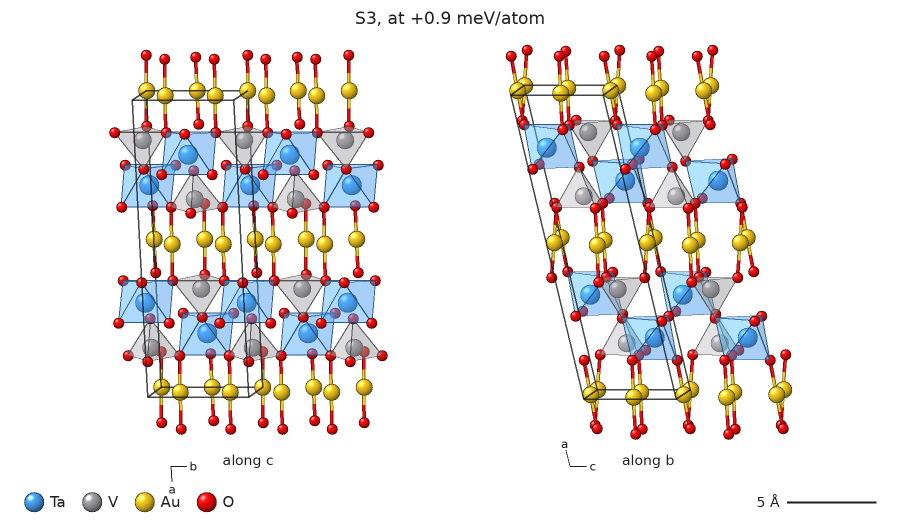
S3, at +0.9 meV/atom, seen along c (left) and along b (right), with its conventional cell outlined. Polyhedra are drawn round Ta and V.

S4, with 40 atoms in the cell that was calculated:
C2; a 34.724, b 5.294, c 5.788, α 90.0, β 94.8, γ 90.0
Ta 4c 0.343 0.697 0.670
Ta 4c 0.094 0.424 0.798
V 4c 0.076 0.802 0.289
V 4c 0.326 0.309 0.162
Au 4c 0.252 0.479 0.377
Au 4c 0.001 0.125 0.751
Au 2b 0.000 0.624 0.500
Au 4c 0.247 0.990 0.126
Au 2a 0.000 0.625 0.000
O 4c 0.305 0.932 0.653
O 4c 0.058 0.180 0.780
O 4c 0.375 0.814 0.438
O 4c 0.125 0.312 0.064
O 4c 0.439 0.133 0.973
O 4c 0.057 0.091 0.279
O 4c 0.312 0.484 0.408
O 4c 0.188 0.974 0.103
O 4c 0.439 0.134 0.464
O 4c 0.194 0.522 0.847
O 4c 0.126 0.770 0.813
O 4c 0.377 0.350 0.686
Ta has 6 O at 1.80–2.17 Å; V has 4 O at 1.66–1.80 Å; Au has 2 O at 1.98–2.11 Å.
Volume 13.25 Å³/atom. Energy +0.9 meV/atom.
By those neighbours, the Ta polyhedra share corners with one another and form chains; no two V share an anion; no two Au share an anion. All the bonds between cations and anions together form a three-dimensional network.

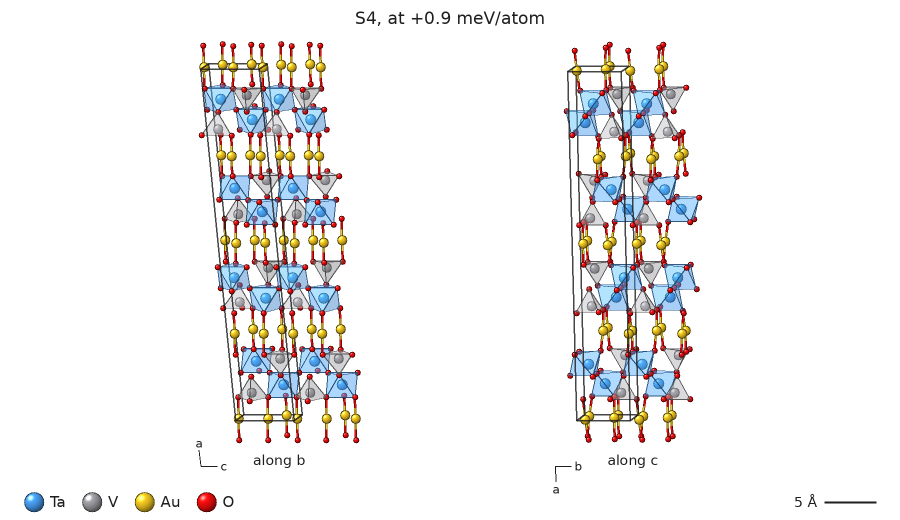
S4, at +0.9 meV/atom, seen along b (left) and along c (right), with its conventional cell outlined. Polyhedra are drawn round Ta and V.

S5, with 40 atoms in the cell that was calculated:
Cmm2; a 5.786, b 34.607, c 5.254, α 90.0, β 90.0, γ 90.0
Ta 4e 0.000 0.844 0.384
Ta 4e 0.000 0.593 0.612
V 4e 0.500 0.576 0.996
V 4e 0.500 0.826 0.006
Au 4e 0.500 0.749 0.681
Au 2a 0.000 0.000 0.315
Au 4d 0.747 0.000 0.822
Au 4c 0.250 0.750 0.182
Au 2b 0.500 0.000 0.332
O 8f 0.755 0.811 0.174
O 4e 0.500 0.558 0.293
O 4e 0.000 0.876 0.033
O 8f 0.249 0.625 0.499
O 4e 0.500 0.693 0.629
O 8f 0.255 0.939 0.827
O 4e 0.000 0.557 0.364
O 4e 0.500 0.807 0.714
O 4e 0.000 0.626 0.962
Ta has 6 O at 1.80–2.16 Å; V has 4 O at 1.67–1.80 Å; Au has 2 O at 1.98–2.10 Å.
Volume 13.15 Å³/atom. Energy +4.6 meV/atom.
By those neighbours, the Ta polyhedra share corners with one another and form chains; no two V share an anion; no two Au share an anion. All the bonds between cations and anions together form a three-dimensional network.

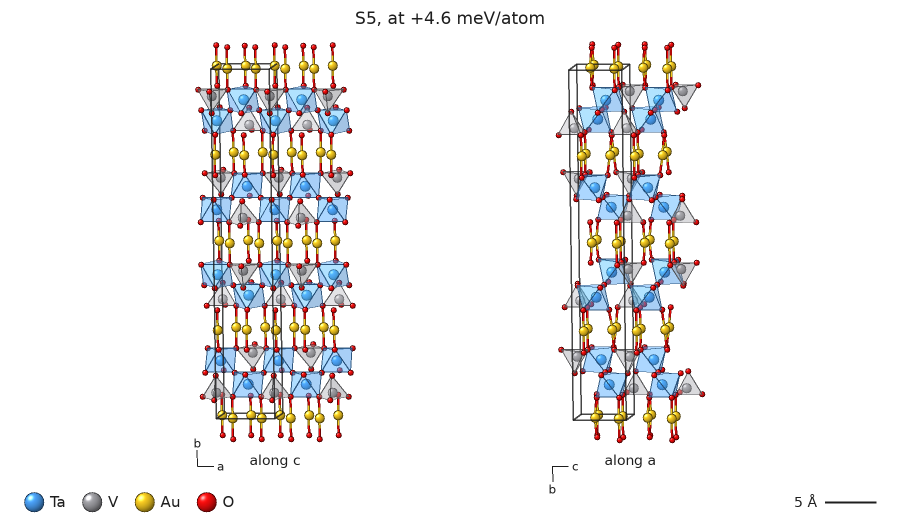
S5, at +4.6 meV/atom, seen along c (left) and along a (right), with its conventional cell outlined. Polyhedra are drawn round Ta and V.

S6, with 40 atoms in the cell that was calculated:
Cm; a 34.692, b 5.799, c 5.344, α 90.0, β 96.5, γ 90.0
Ta 2a 0.510 0.000 0.476
Ta 2a 0.761 0.000 0.676
Ta 2a 0.575 0.500 0.528
Ta 2a 0.824 0.500 0.953
V 2a 0.744 0.500 0.283
V 2a 0.994 0.000 0.100
V 2a 0.842 0.000 0.344
V 2a 0.592 0.000 0.178
Au 2a 0.917 0.500 0.717
Au 2a 0.666 0.000 0.895
Au 4b 0.669 0.750 0.400
Au 4b 0.917 0.253 0.213
Au 2a 0.921 0.000 0.715
Au 2a 0.667 0.500 0.901
O 2a 0.974 0.500 0.694
O 2a 0.723 0.000 0.878
O 2a 0.544 0.000 0.154
O 4b 0.792 0.250 0.816
O 2a 0.861 0.500 0.744
O 4b 0.608 0.257 0.348
O 2a 0.725 0.500 0.983
O 4b 0.977 0.257 0.243
O 4b 0.856 0.255 0.187
O 2a 0.610 0.500 0.805
O 2a 0.862 0.000 0.642
O 2a 0.979 0.000 0.790
O 4b 0.729 0.755 0.439
O 4b 0.542 0.750 0.596
O 2a 0.794 0.000 0.358
O 2a 0.792 0.500 0.275
O 2a 0.608 0.000 0.891
O 2a 0.542 0.500 0.153
Ta has 6 O at 1.80–2.20 Å; V has 4 O at 1.66–1.80 Å; Au has 2 O at 1.98–2.08 Å.
Volume 13.35 Å³/atom. Energy +5.9 meV/atom.
By those neighbours, the Ta polyhedra share corners with one another and form chains; no two V share an anion; no two Au share an anion. All the bonds between cations and anions together form a three-dimensional network.

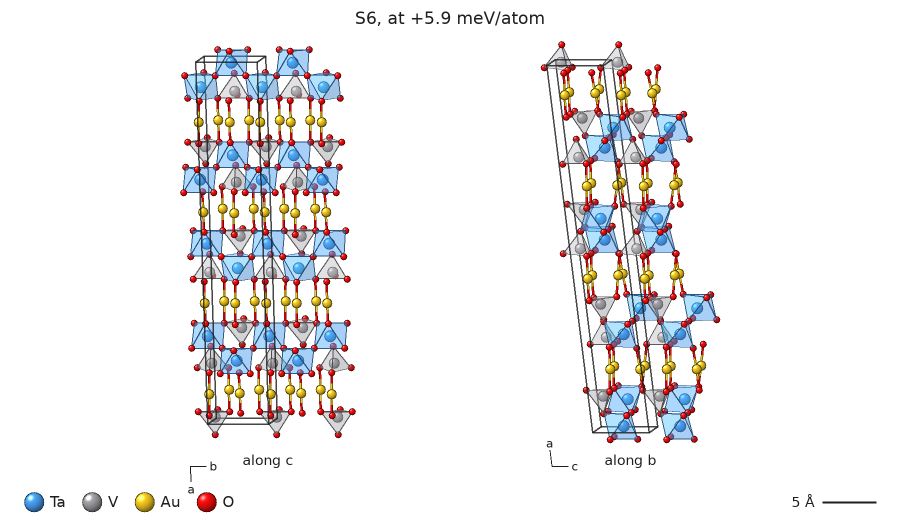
S6, at +5.9 meV/atom, seen along c (left) and along b (right), with its conventional cell outlined. Polyhedra are drawn round Ta and V.

S7, with 40 atoms in the cell that was calculated:
P1; a 5.308, b 5.805, c 17.319, α 85.2, β 87.9, γ 90.0
Ta 0.855 0.683 0.016
Ta 0.297 0.308 0.519
Ta 0.845 0.151 0.148
Ta 0.510 0.777 0.645
V 0.918 0.814 0.484
V 0.495 0.192 0.984
V 0.885 0.267 0.681
V 0.465 0.643 0.180
Au 0.185 0.730 0.832
Au 0.117 0.602 0.333
Au 0.616 0.859 0.328
Au 0.682 0.976 0.830
Au 0.180 0.228 0.838
Au 0.107 0.104 0.336
Au 0.606 0.354 0.330
Au 0.682 0.483 0.830
O 0.110 0.701 0.945
O 0.544 0.328 0.444
O 0.492 0.666 0.084
O 0.405 0.045 0.582
O 0.401 0.544 0.581
O 0.629 0.381 0.211
O 0.633 0.827 0.445
O 0.655 0.943 0.951
O 0.263 0.759 0.719
O 0.616 0.896 0.210
O 0.081 0.131 0.220
O 0.166 0.258 0.721
O 0.197 0.199 0.955
O 0.085 0.565 0.454
O 0.094 0.075 0.456
O 0.655 0.457 0.950
O 0.944 0.916 0.082
O 0.944 0.290 0.585
O 0.946 0.417 0.082
O 0.715 0.004 0.710
O 0.712 0.515 0.709
O 0.164 0.632 0.214
O 0.864 0.791 0.580
O 0.501 0.169 0.080
Ta has 6 O at 1.80–2.21 Å; V has 4 O at 1.66–1.80 Å; Au has 2 O at 1.98–2.10 Å.
Volume 13.29 Å³/atom. Energy +7.0 meV/atom.
By those neighbours, the Ta polyhedra share corners with one another and form chains; no two V share an anion; no two Au share an anion. All the bonds between cations and anions together form a three-dimensional network.

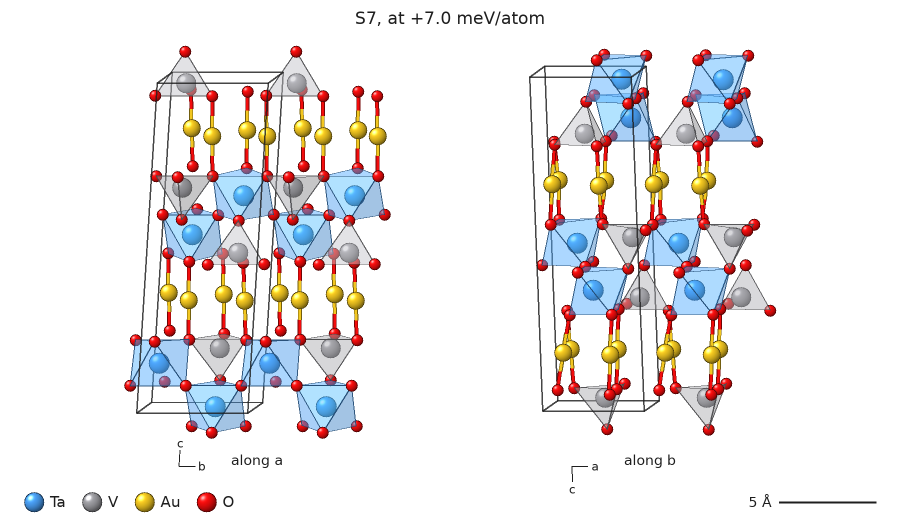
S7, at +7.0 meV/atom, seen along a (left) and along b (right), with its conventional cell outlined. Polyhedra are drawn round Ta and V.

S8, with 40 atoms in the cell that was calculated:
Pmmn (origin choice 1); a 5.787, b 17.302, c 5.215, α 90.0, β 90.0, γ 90.0
Ta 4e 0.500 0.187 0.112
V 4e 0.500 0.652 0.502
Au 2b 0.500 0.000 0.831
Au 2a 0.500 0.500 0.183
Au 4f 0.753 0.500 0.678
O 8g 0.255 0.121 0.328
O 4e 0.500 0.616 0.204
O 4e 0.500 0.252 0.465
O 4c 0.750 0.750 0.000
O 4e 0.500 0.886 0.862
Ta has 6 O at 1.81–2.16 Å; V has 4 O at 1.66–1.80 Å; Au has 2 O at 1.98–2.10 Å.
Volume 13.06 Å³/atom. Energy +7.4 meV/atom.
By those neighbours, the Ta polyhedra share corners with one another and form chains; no two V share an anion; no two Au share an anion. All the bonds between cations and anions together form a three-dimensional network.

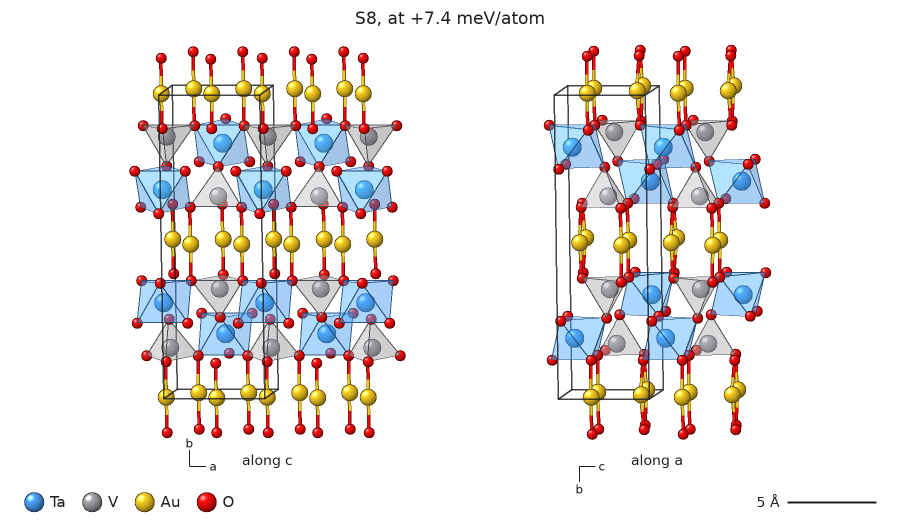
S8, at +7.4 meV/atom, seen along c (left) and along a (right), with its conventional cell outlined. Polyhedra are drawn round Ta and V.

S9, with 20 atoms in the cell that was calculated:
P21/m; a 5.221, b 5.786, c 8.911, α 90.0, β 103.6, γ 90.0
Ta 2e 0.338 0.750 0.873
V 2e 0.925 0.250 0.802
Au 2e 0.495 0.750 0.505
Au 2c 0.000 0.000 0.500
O 4f 0.928 0.495 0.258
O 2e 0.463 0.250 0.267
O 2e 0.402 0.750 0.273
O 2b 0.500 0.000 0.000
O 2e 0.040 0.750 0.008
Ta has 6 O at 1.80–2.18 Å; V has 4 O at 1.66–1.80 Å; Au has 2 O at 1.99–2.10 Å.
Volume 13.09 Å³/atom. Energy +7.5 meV/atom.
By those neighbours, the Ta polyhedra share corners with one another and form chains; no two V share an anion; no two Au share an anion. All the bonds between cations and anions together form a three-dimensional network.

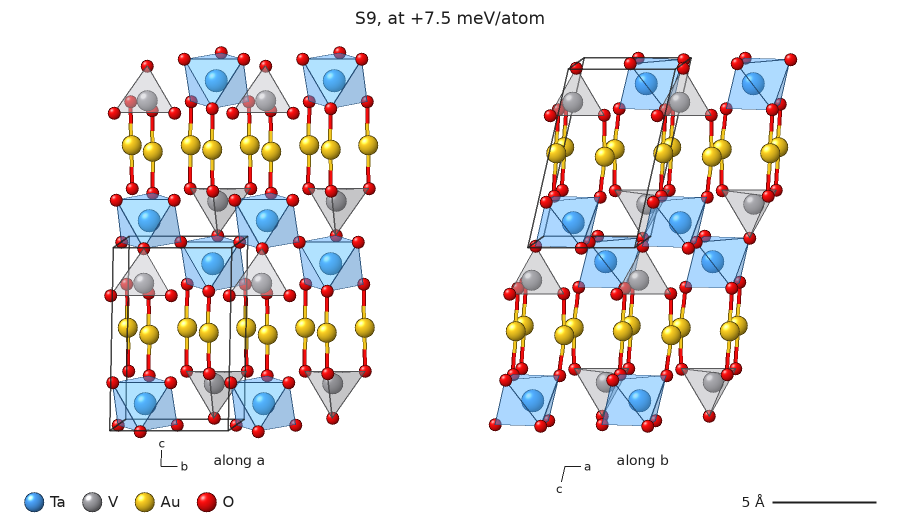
S9, at +7.5 meV/atom, seen along a (left) and along b (right), with its conventional cell outlined. Polyhedra are drawn round Ta and V.

S10, with 40 atoms in the cell that was calculated:
P1; a 5.304, b 5.806, c 17.320, α 94.7, β 92.4, γ 90.0
Ta 0.555 0.604 0.014
Ta 0.614 0.728 0.517
Ta 0.575 0.136 0.146
Ta 0.404 0.259 0.643
V 0.991 0.220 0.483
V 0.927 0.098 0.982
V 0.026 0.769 0.679
V 0.943 0.645 0.180
Au 0.725 0.310 0.832
Au 0.299 0.681 0.327
Au 0.797 0.432 0.333
Au 0.226 0.058 0.830
Au 0.736 0.807 0.834
Au 0.295 0.182 0.329
Au 0.798 0.933 0.333
Au 0.234 0.555 0.826
O 0.301 0.585 0.942
O 0.371 0.709 0.442
O 0.916 0.621 0.084
O 0.509 0.995 0.580
O 0.652 0.279 0.718
O 0.789 0.910 0.212
O 0.275 0.210 0.444
O 0.766 0.350 0.951
O 0.203 0.029 0.708
O 0.788 0.396 0.212
O 0.332 0.154 0.215
O 0.741 0.781 0.717
O 0.220 0.086 0.949
O 0.820 0.467 0.453
O 0.820 0.957 0.453
O 0.757 0.835 0.953
O 0.470 0.368 0.079
O 0.970 0.745 0.583
O 0.469 0.869 0.080
O 0.048 0.242 0.579
O 0.194 0.519 0.707
O 0.247 0.652 0.211
O 0.508 0.494 0.581
O 0.923 0.121 0.079
Ta has 6 O at 1.79–2.22 Å; V has 4 O at 1.66–1.80 Å; Au has 2 O at 1.98–2.10 Å.
Volume 13.28 Å³/atom. Energy +7.6 meV/atom.
By those neighbours, the Ta polyhedra share corners with one another and form chains; no two V share an anion; no two Au share an anion. All the bonds between cations and anions together form a three-dimensional network.

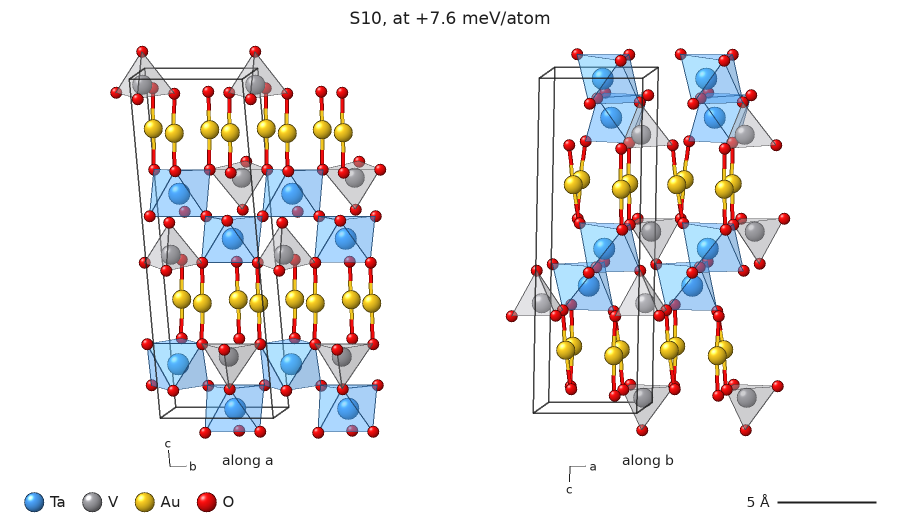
S10, at +7.6 meV/atom, seen along a (left) and along b (right), with its conventional cell outlined. Polyhedra are drawn round Ta and V.

S11, with 40 atoms in the cell that was calculated:
P1; a 5.273, b 5.812, c 17.606, α 80.5, β 83.5, γ 89.9
Ta 0.987 0.802 0.315
Ta 0.675 0.801 0.813
Ta 0.037 0.368 0.184
Ta 0.948 0.364 0.687
V 0.277 0.281 0.848
V 0.599 0.288 0.348
V 0.345 0.882 0.651
V 0.673 0.884 0.151
Au 0.723 0.463 0.498
Au 0.400 0.956 0.999
Au 0.890 0.707 0.002
Au 0.221 0.210 0.501
Au 0.715 0.960 0.496
Au 0.393 0.461 0.996
Au 0.898 0.211 0.003
Au 0.213 0.706 0.503
O 0.744 0.532 0.379
O 0.430 0.010 0.878
O 0.654 0.835 0.248
O 0.808 0.085 0.750
O 0.736 0.403 0.612
O 0.839 0.160 0.122
O 0.440 0.521 0.876
O 0.287 0.268 0.382
O 0.182 0.149 0.622
O 0.853 0.646 0.120
O 0.310 0.402 0.111
O 0.651 0.904 0.613
O 0.754 0.017 0.377
O 0.887 0.766 0.887
O 0.972 0.265 0.886
O 0.205 0.766 0.388
O 0.108 0.583 0.250
O 0.351 0.833 0.747
O 0.108 0.083 0.249
O 0.271 0.329 0.752
O 0.192 0.639 0.623
O 0.386 0.898 0.118
O 0.814 0.586 0.749
O 0.652 0.337 0.252
Ta has 6 O at 1.80–2.22 Å; V has 4 O at 1.66–1.81 Å; Au has 2 O at 1.99–2.10 Å.
Volume 13.22 Å³/atom. Energy +8.6 meV/atom.
By those neighbours, the Ta polyhedra share corners with one another and form chains; no two V share an anion; no two Au share an anion. All the bonds between cations and anions together form a three-dimensional network.

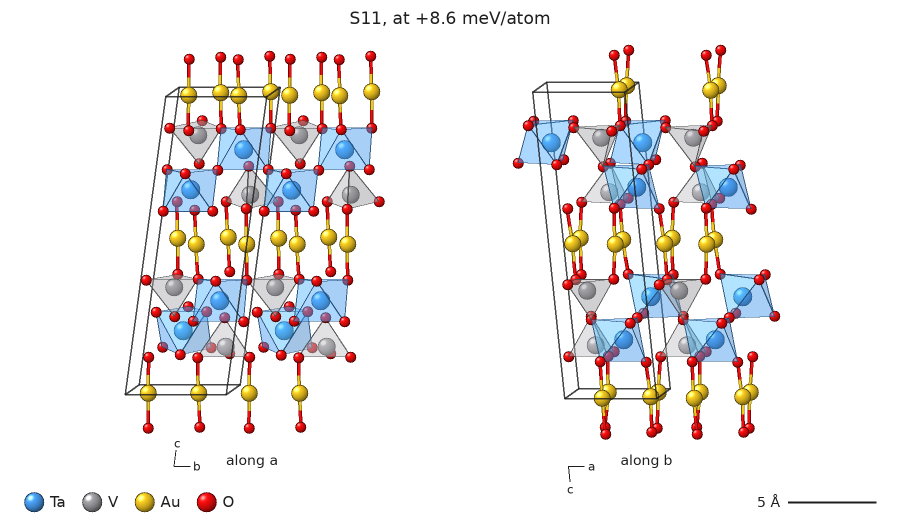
S11, at +8.6 meV/atom, seen along a (left) and along b (right), with its conventional cell outlined. Polyhedra are drawn round Ta and V.

S12, with 40 atoms in the cell that was calculated:
Pm; a 5.292, b 5.799, c 17.384, α 90.0, β 96.9, γ 90.0
Ta 1b 0.515 0.500 0.977
Ta 1a 0.327 0.000 0.474
Ta 1a 0.460 0.000 0.845
Ta 1b 0.051 0.500 0.348
V 1b 0.727 0.500 0.510
V 1a 0.893 0.000 0.009
V 1a 0.657 0.000 0.313
V 1b 0.820 0.500 0.813
Au 1b 0.280 0.500 0.161
Au 1b 0.096 0.500 0.667
Au 2c 0.601 0.754 0.659
Au 2c 0.783 0.747 0.163
Au 1a 0.281 0.000 0.155
Au 1a 0.112 0.000 0.661
O 1b 0.295 0.500 0.048
O 1a 0.110 0.000 0.547
O 1b 0.840 0.500 0.909
O 2c 0.191 0.750 0.411
O 1b 0.260 0.500 0.274
O 2c 0.646 0.244 0.780
O 1b 0.032 0.500 0.550
O 2c 0.750 0.743 0.042
O 2c 0.813 0.745 0.284
O 1a 0.177 0.000 0.776
O 1a 0.354 0.000 0.272
O 1a 0.207 0.000 0.038
O 2c 0.567 0.245 0.539
O 2c 0.394 0.750 0.911
O 1a 0.648 0.000 0.408
O 1b 0.733 0.500 0.415
O 1b 0.112 0.500 0.785
O 1a 0.840 0.000 0.913
Ta has 6 O at 1.80–2.21 Å; V has 4 O at 1.66–1.81 Å; Au has 2 O at 1.98–2.08 Å.
Volume 13.24 Å³/atom. Energy +8.7 meV/atom.
By those neighbours, the Ta polyhedra share corners with one another and form chains; no two V share an anion; no two Au share an anion. All the bonds between cations and anions together form a three-dimensional network.

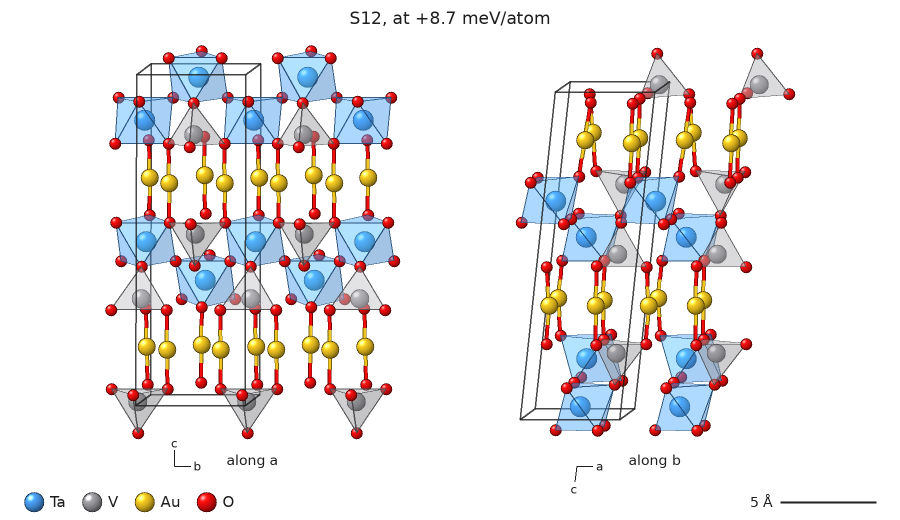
S12, at +8.7 meV/atom, seen along a (left) and along b (right), with its conventional cell outlined. Polyhedra are drawn round Ta and V.

S13, with 40 atoms in the cell that was calculated:
Pm; a 5.287, b 5.801, c 17.375, α 90.0, β 96.7, γ 90.0
Ta 1a 0.520 0.000 0.977
Ta 1a 0.321 0.000 0.474
Ta 1b 0.473 0.500 0.846
Ta 1b 0.048 0.500 0.348
V 1b 0.717 0.500 0.508
V 1b 0.904 0.500 0.011
V 1a 0.648 0.000 0.313
V 1a 0.826 0.000 0.812
Au 1a 0.287 0.000 0.159
Au 1b 0.100 0.500 0.663
Au 2c 0.601 0.750 0.659
Au 2c 0.781 0.250 0.163
Au 1b 0.269 0.500 0.159
Au 1a 0.105 0.000 0.665
O 1a 0.283 0.000 0.044
O 1a 0.116 0.000 0.550
O 1a 0.849 0.000 0.908
O 2c 0.183 0.750 0.411
O 1b 0.264 0.500 0.275
O 2c 0.654 0.743 0.780
O 1b 0.022 0.500 0.547
O 2c 0.754 0.243 0.043
O 2c 0.807 0.745 0.284
O 1b 0.192 0.500 0.777
O 1a 0.341 0.000 0.275
O 1b 0.218 0.500 0.042
O 2c 0.561 0.245 0.538
O 2c 0.405 0.250 0.911
O 1a 0.644 0.000 0.409
O 1b 0.723 0.500 0.413
O 1a 0.115 0.000 0.781
O 1b 0.854 0.500 0.915
Ta has 6 O at 1.79–2.23 Å; V has 4 O at 1.66–1.81 Å; Au has 2 O at 1.99–2.08 Å.
Volume 13.23 Å³/atom. Energy +10.1 meV/atom.
By those neighbours, the Ta polyhedra share corners with one another and form chains; no two V share an anion; no two Au share an anion. All the bonds between cations and anions together form a three-dimensional network.

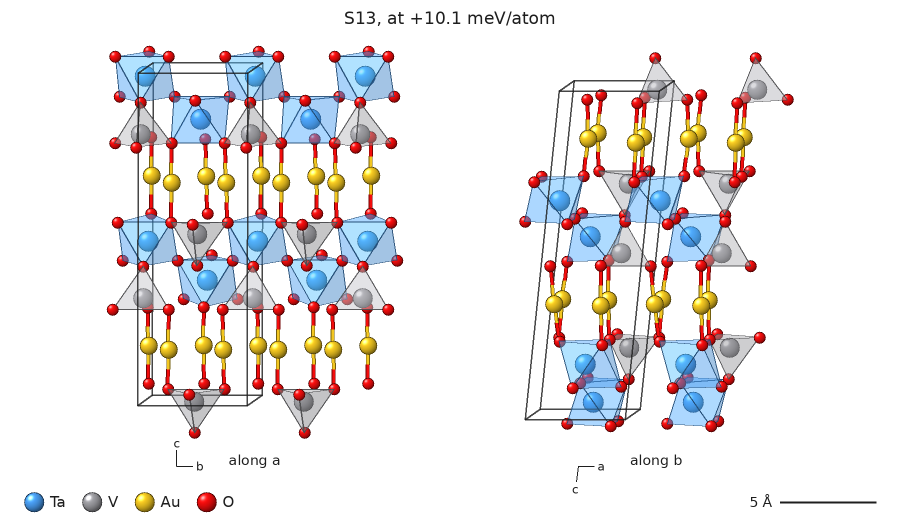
S13, at +10.1 meV/atom, seen along a (left) and along b (right), with its conventional cell outlined. Polyhedra are drawn round Ta and V.

S14, with 40 atoms in the cell that was calculated:
P1; a 5.260, b 5.806, c 17.333, α 85.1, β 88.1, γ 90.0
Ta 0.455 0.313 0.020
Ta 0.385 0.686 0.523
Ta 0.438 0.780 0.151
Ta 0.595 0.154 0.649
V 0.002 0.196 0.487
V 0.081 0.823 0.988
V 0.976 0.647 0.684
V 0.062 0.272 0.184
Au 0.271 0.607 0.839
Au 0.694 0.734 0.336
Au 0.204 0.980 0.337
Au 0.778 0.861 0.835
Au 0.279 0.111 0.838
Au 0.712 0.235 0.329
Au 0.204 0.487 0.337
Au 0.772 0.358 0.832
O 0.709 0.331 0.947
O 0.640 0.705 0.450
O 0.092 0.297 0.088
O 0.488 0.421 0.586
O 0.346 0.137 0.724
O 0.220 0.007 0.217
O 0.715 0.206 0.447
O 0.251 0.575 0.958
O 0.808 0.382 0.713
O 0.219 0.521 0.217
O 0.686 0.763 0.221
O 0.264 0.639 0.722
O 0.785 0.828 0.954
O 0.177 0.948 0.458
O 0.178 0.458 0.458
O 0.242 0.091 0.956
O 0.542 0.546 0.086
O 0.027 0.671 0.588
O 0.540 0.045 0.085
O 0.948 0.171 0.582
O 0.800 0.892 0.713
O 0.753 0.265 0.212
O 0.487 0.922 0.586
O 0.086 0.799 0.084
Ta has 6 O at 1.80–2.22 Å; V has 4 O at 1.66–1.81 Å; Au has 2 O at 1.98–2.10 Å.
Volume 13.18 Å³/atom. Energy +10.2 meV/atom.
By those neighbours, the Ta polyhedra share corners with one another and form chains; no two V share an anion; no two Au share an anion. All the bonds between cations and anions together form a three-dimensional network.

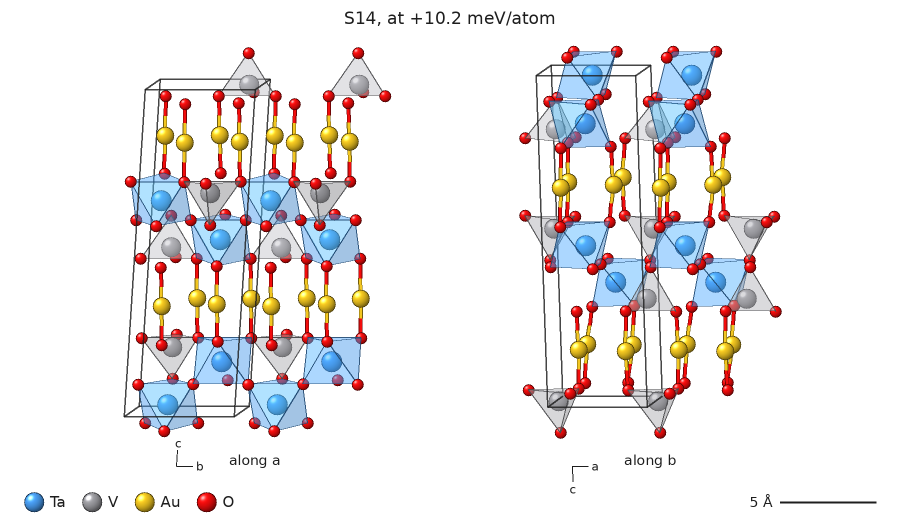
S14, at +10.2 meV/atom, seen along a (left) and along b (right), with its conventional cell outlined. Polyhedra are drawn round Ta and V.

S15, with 40 atoms in the cell that was calculated:
P1; a 7.817, b 7.841, c 9.733, α 73.4, β 67.4, γ 84.2
Ta 0.130 0.033 0.619
Ta 0.389 0.508 0.361
Ta 0.632 0.537 0.624
Ta 0.883 0.974 0.366
V 0.043 0.565 0.696
V 0.475 0.102 0.335
V 0.542 0.074 0.687
V 0.970 0.440 0.302
Au 0.692 0.437 0.001
Au 0.823 0.066 0.004
Au 0.953 0.694 0.985
Au 0.574 0.819 0.994
Au 0.197 0.945 0.989
Au 0.322 0.562 0.006
Au 0.455 0.194 0.982
Au 0.066 0.315 0.008
O 0.480 0.715 0.221
O 0.064 0.765 0.745
O 0.371 0.105 0.215
O 0.805 0.507 0.757
O 0.070 0.898 0.218
O 0.448 0.608 0.776
O 0.710 0.023 0.241
O 0.156 0.398 0.774
O 0.504 0.509 0.500
O 0.279 0.240 0.476
O 0.367 0.925 0.487
O 0.148 0.597 0.503
O 0.961 0.243 0.247
O 0.560 0.268 0.744
O 0.858 0.605 0.219
O 0.308 0.009 0.751
O 0.560 0.357 0.241
O 0.950 0.107 0.775
O 0.207 0.501 0.243
O 0.661 0.910 0.762
O 0.999 0.009 0.498
O 0.759 0.755 0.497
O 0.863 0.404 0.493
O 0.639 0.109 0.492
Ta has 6 O at 1.80–2.19 Å; V has 4 or 5 O at 1.66–2.08 Å, not counting any longer bonds; Au has 2 O at 1.98–2.11 Å.
Volume 13.19 Å³/atom. Energy +10.2 meV/atom.
By those neighbours, the Ta polyhedra share corners with one another and form chains; no two V share an anion; no two Au share an anion. All the bonds between cations and anions together form a three-dimensional network.

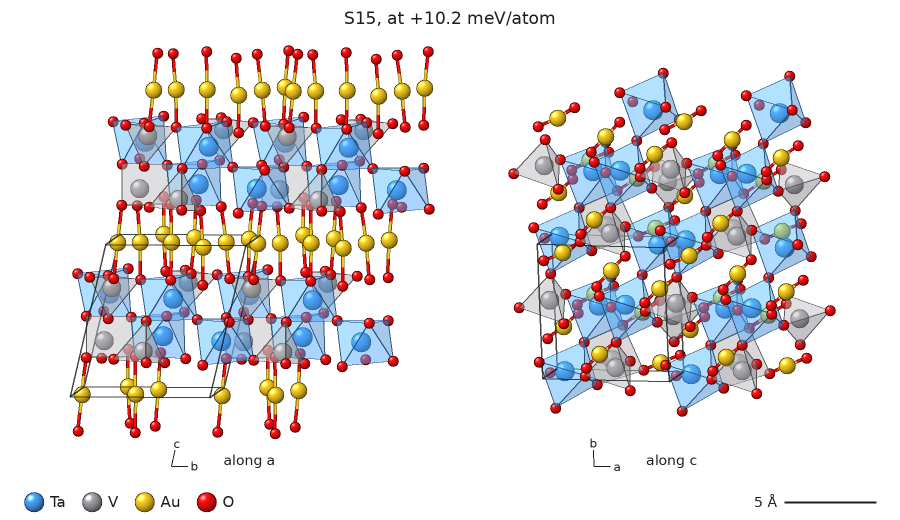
S15, at +10.2 meV/atom, seen along a (left) and along c (right), with its conventional cell outlined. Polyhedra are drawn round Ta and V.

S16, with 40 atoms in the cell that was calculated:
P1; a 5.249, b 5.800, c 17.330, α 89.6, β 89.7, γ 90.0
Ta 0.860 0.870 0.186
Ta 0.120 0.146 0.679
Ta 0.633 0.368 0.312
Ta 0.361 0.615 0.811
V 0.605 0.801 0.668
V 0.249 0.372 0.151
V 0.749 0.119 0.847
V 0.251 0.871 0.348
Au 0.577 0.874 0.996
Au 0.940 0.867 0.507
Au 0.441 0.109 0.500
Au 0.069 0.122 0.004
Au 0.571 0.376 0.993
Au 0.940 0.367 0.497
Au 0.442 0.607 0.493
Au 0.079 0.627 0.003
O 0.624 0.874 0.110
O 0.907 0.883 0.625
O 0.423 0.124 0.378
O 0.286 0.857 0.738
O 0.123 0.628 0.888
O 0.417 0.611 0.374
O 0.425 0.069 0.620
O 0.084 0.115 0.123
O 0.570 0.874 0.877
O 0.963 0.868 0.390
O 0.877 0.371 0.385
O 0.036 0.120 0.887
O 0.540 0.374 0.110
O 0.996 0.349 0.610
O 0.489 0.603 0.609
O 0.075 0.626 0.122
O 0.744 0.119 0.249
O 0.794 0.102 0.749
O 0.204 0.873 0.253
O 0.691 0.638 0.747
O 0.588 0.379 0.874
O 0.745 0.619 0.248
O 0.243 0.361 0.753
O 0.287 0.371 0.246
Ta has 6 O at 1.80–2.19 Å; V has 4 or 5 O at 1.65–2.09 Å, not counting any longer bonds; Au has 2 O at 1.98–2.11 Å.
Volume 13.19 Å³/atom. Energy +10.4 meV/atom.
By those neighbours, the Ta polyhedra share corners with one another and form chains; no two V share an anion; no two Au share an anion. All the bonds between cations and anions together form a three-dimensional network.

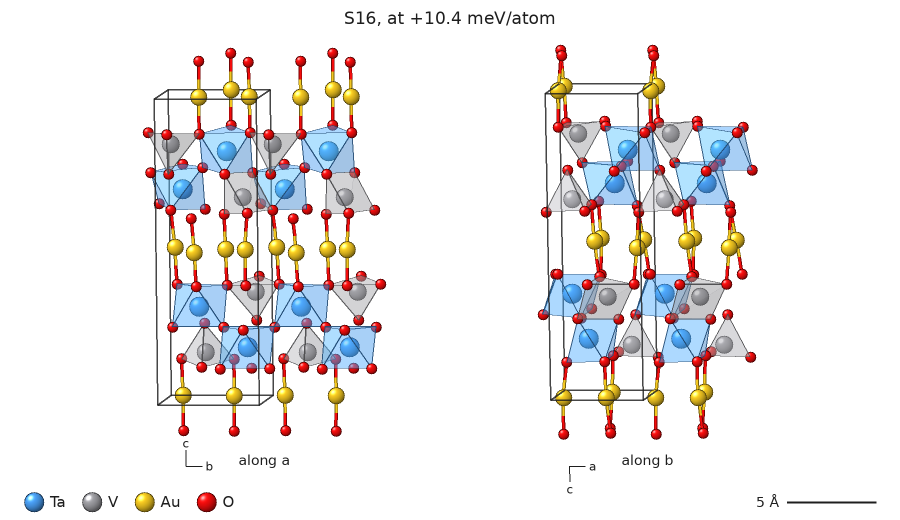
S16, at +10.4 meV/atom, seen along a (left) and along b (right), with its conventional cell outlined. Polyhedra are drawn round Ta and V.

S17, with 40 atoms in the cell that was calculated:
P1; a 5.260, b 5.807, c 17.333, α 94.8, β 91.8, γ 90.1
Ta 0.051 0.893 0.684
Ta 0.608 0.770 0.186
Ta 0.067 0.426 0.816
Ta 0.398 0.301 0.313
V 0.989 0.258 0.152
V 0.419 0.385 0.650
V 0.015 0.809 0.348
V 0.448 0.934 0.848
Au 0.712 0.348 0.501
Au 0.794 0.970 0.000
Au 0.302 0.721 0.998
Au 0.221 0.096 0.498
Au 0.728 0.848 0.502
Au 0.801 0.474 0.004
Au 0.294 0.225 0.996
Au 0.221 0.597 0.498
O 0.253 0.634 0.618
O 0.821 0.994 0.122
O 0.421 0.909 0.752
O 0.504 0.037 0.249
O 0.651 0.320 0.386
O 0.296 0.203 0.877
O 0.813 0.505 0.123
O 0.719 0.377 0.619
O 0.189 0.072 0.377
O 0.284 0.687 0.879
O 0.827 0.442 0.888
O 0.725 0.820 0.386
O 0.253 0.120 0.618
O 0.358 0.752 0.112
O 0.277 0.251 0.113
O 0.783 0.877 0.617
O 0.965 0.659 0.750
O 0.964 0.785 0.253
O 0.967 0.159 0.750
O 0.042 0.283 0.247
O 0.187 0.561 0.377
O 0.751 0.941 0.881
O 0.500 0.537 0.250
O 0.415 0.410 0.746
Ta has 6 O at 1.80–2.23 Å; V has 4 O at 1.66–1.81 Å; Au has 2 O at 1.99–2.10 Å.
Volume 13.18 Å³/atom. Energy +10.9 meV/atom.
By those neighbours, the Ta polyhedra share corners with one another and form chains; no two V share an anion; no two Au share an anion. All the bonds between cations and anions together form a three-dimensional network.

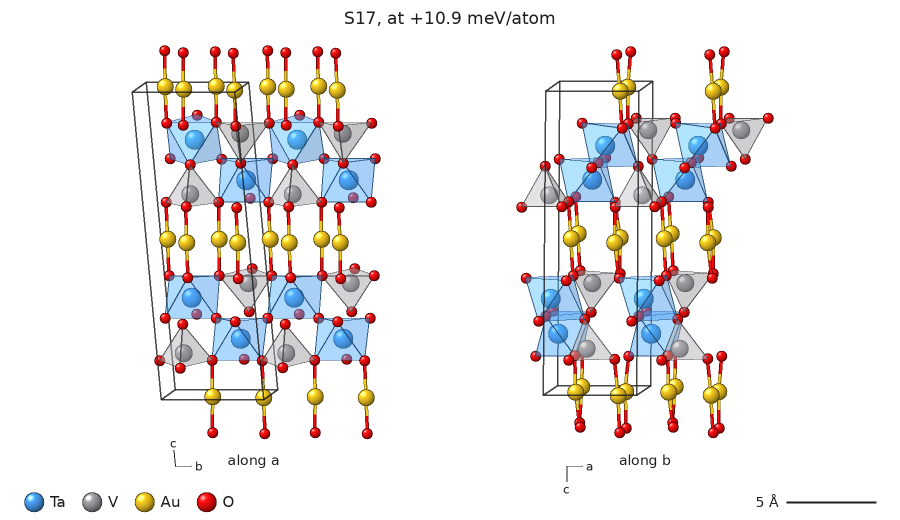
S17, at +10.9 meV/atom, seen along a (left) and along b (right), with its conventional cell outlined. Polyhedra are drawn round Ta and V.

S18, with 40 atoms in the cell that was calculated:
P1; a 5.257, b 5.796, c 17.588, α 95.1, β 98.4, γ 90.1
Ta 0.367 0.585 0.020
Ta 0.864 0.736 0.527
Ta 0.678 0.149 0.151
Ta 0.696 0.270 0.652
V 0.225 0.226 0.491
V 0.848 0.926 0.008
V 0.333 0.775 0.688
V 0.072 0.652 0.187
Au 0.096 0.317 0.838
Au 0.475 0.685 0.341
Au 0.974 0.435 0.339
Au 0.596 0.076 0.834
Au 0.101 0.819 0.847
Au 0.473 0.182 0.337
Au 0.972 0.935 0.340
Au 0.598 0.576 0.840
O 0.210 0.363 0.950
O 0.585 0.714 0.454
O 0.074 0.642 0.089
O 0.780 0.003 0.589
O 0.975 0.284 0.725
O 0.918 0.906 0.219
O 0.497 0.216 0.452
O 0.703 0.110 0.950
O 0.510 0.042 0.714
O 0.925 0.403 0.217
O 0.469 0.150 0.224
O 0.066 0.789 0.730
O 0.128 0.832 0.965
O 0.041 0.472 0.461
O 0.043 0.962 0.461
O 0.641 0.647 0.960
O 0.532 0.390 0.093
O 0.241 0.749 0.593
O 0.566 0.887 0.078
O 0.315 0.253 0.586
O 0.520 0.531 0.719
O 0.380 0.659 0.226
O 0.779 0.503 0.590
O 0.976 0.108 0.087
Ta has 6 O at 1.80–2.21 Å; V has 4 or 5 O at 1.65–2.08 Å, not counting any longer bonds; Au has 2 O at 1.97–2.11 Å.
Volume 13.20 Å³/atom. Energy +11.0 meV/atom.
By those neighbours, the Ta polyhedra share corners with one another and form chains; no two V share an anion; no two Au share an anion. All the bonds between cations and anions together form a three-dimensional network.

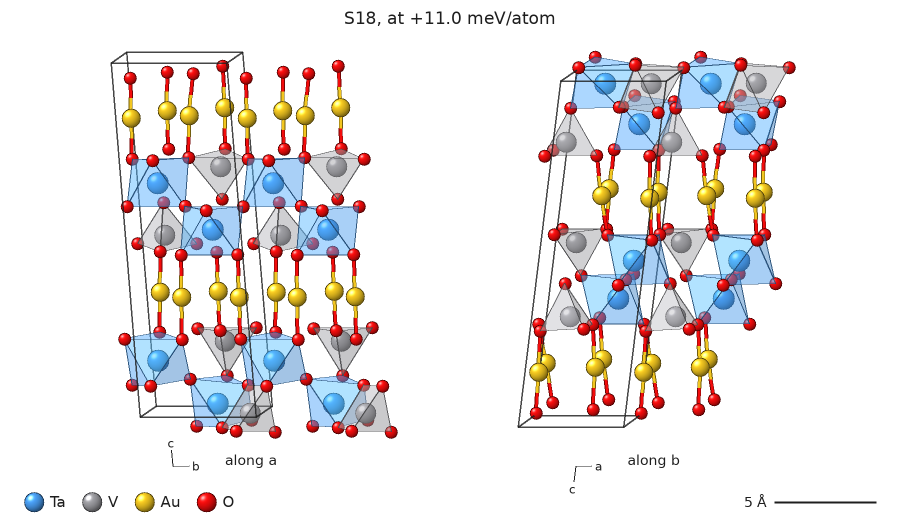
S18, at +11.0 meV/atom, seen along a (left) and along b (right), with its conventional cell outlined. Polyhedra are drawn round Ta and V.

S19, with 60 atoms in the cell that was calculated:
P1; a 5.284, b 5.813, c 25.918, α 86.8, β 88.4, γ 90.0
Ta 0.393 0.470 0.290
Ta 0.530 0.280 0.042
Ta 0.586 0.384 0.622
Ta 0.608 0.949 0.374
Ta 0.540 0.802 0.955
Ta 0.571 0.862 0.709
V 0.013 0.974 0.266
V 0.902 0.772 0.064
V 0.954 0.890 0.599
V 0.987 0.443 0.397
V 0.916 0.307 0.932
V 0.943 0.357 0.731
Au 0.208 0.748 0.166
Au 0.215 0.251 0.168
Au 0.716 0.001 0.163
Au 0.707 0.497 0.164
Au 0.299 0.416 0.500
Au 0.303 0.916 0.501
Au 0.801 0.666 0.497
Au 0.801 0.167 0.497
Au 0.270 0.832 0.832
Au 0.253 0.332 0.832
Au 0.762 0.077 0.832
Au 0.762 0.586 0.832
O 0.744 0.507 0.085
O 0.725 0.979 0.241
O 0.734 0.024 0.084
O 0.639 0.481 0.240
O 0.278 0.268 0.091
O 0.188 0.727 0.247
O 0.198 0.770 0.086
O 0.180 0.237 0.247
O 0.440 0.042 0.998
O 0.441 0.542 0.999
O 0.894 0.789 0.000
O 0.962 0.959 0.330
O 0.817 0.183 0.417
O 0.798 0.639 0.578
O 0.817 0.693 0.417
O 0.798 0.153 0.577
O 0.367 0.935 0.424
O 0.339 0.396 0.576
O 0.273 0.436 0.422
O 0.258 0.895 0.579
O 0.501 0.708 0.332
O 0.499 0.208 0.332
O 0.038 0.460 0.333
O 0.932 0.874 0.663
O 0.777 0.095 0.752
O 0.757 0.055 0.912
O 0.777 0.608 0.752
O 0.756 0.569 0.912
O 0.309 0.851 0.755
O 0.291 0.813 0.909
O 0.240 0.351 0.752
O 0.220 0.313 0.911
O 0.485 0.624 0.665
O 0.485 0.123 0.665
O 0.936 0.373 0.667
O 0.891 0.291 0.997
Ta has 6 O at 1.79–2.23 Å; V has 4 O at 1.66–1.81 Å; Au has 2 O at 1.99–2.10 Å.
Volume 13.24 Å³/atom. Energy +11.4 meV/atom.
By those neighbours, the Ta polyhedra share corners with one another and form chains; no two V share an anion; no two Au share an anion. All the bonds between cations and anions together form a three-dimensional network.

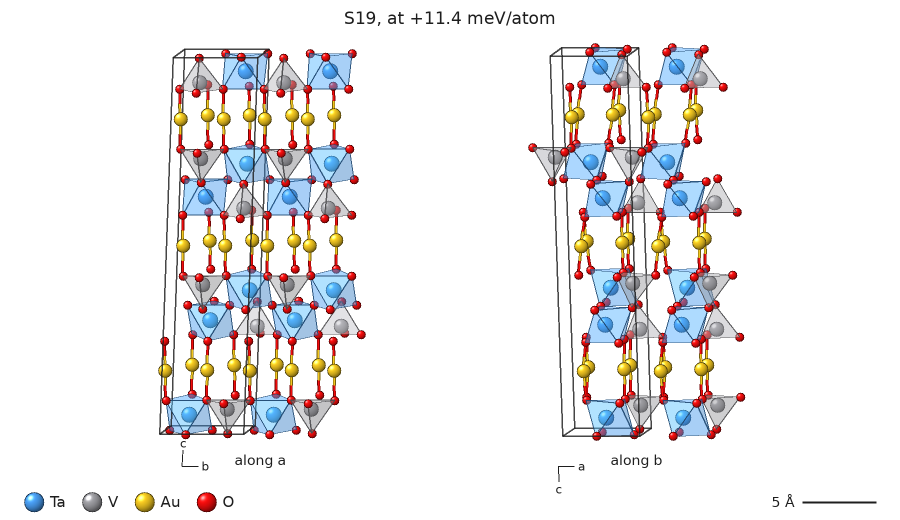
S19, at +11.4 meV/atom, seen along a (left) and along b (right), with its conventional cell outlined. Polyhedra are drawn round Ta and V.

S20, with 40 atoms in the cell that was calculated:
P1; a 5.249, b 5.796, c 17.328, α 89.7, β 89.8, γ 89.6
Ta 0.365 0.250 0.187
Ta 0.117 0.268 0.679
Ta 0.136 0.749 0.312
Ta 0.365 0.737 0.810
V 0.616 0.925 0.669
V 0.744 0.748 0.151
V 0.742 0.241 0.846
V 0.755 0.245 0.348
Au 0.069 0.250 0.000
Au 0.943 0.989 0.501
Au 0.450 0.233 0.506
Au 0.569 0.498 0.999
Au 0.069 0.751 0.997
Au 0.950 0.492 0.494
Au 0.445 0.735 0.497
Au 0.566 0.999 0.000
O 0.123 0.251 0.113
O 0.913 0.005 0.623
O 0.922 0.503 0.376
O 0.290 0.981 0.739
O 0.120 0.755 0.884
O 0.926 0.991 0.378
O 0.428 0.193 0.623
O 0.578 0.494 0.121
O 0.573 0.996 0.879
O 0.467 0.248 0.389
O 0.382 0.744 0.384
O 0.031 0.245 0.885
O 0.037 0.748 0.112
O 0.995 0.469 0.608
O 0.501 0.726 0.611
O 0.577 0.004 0.121
O 0.249 0.499 0.249
O 0.791 0.224 0.748
O 0.710 0.246 0.253
O 0.699 0.761 0.748
O 0.579 0.497 0.877
O 0.249 0.999 0.249
O 0.245 0.484 0.752
O 0.786 0.748 0.246
Ta has 6 O at 1.80–2.22 Å; V has 4 or 5 O at 1.66–2.11 Å, not counting any longer bonds; Au has 2 O at 1.97–2.13 Å.
Volume 13.18 Å³/atom. Energy +11.7 meV/atom.
By those neighbours, the Ta polyhedra share corners with one another and form chains; no two V share an anion; no two Au share an anion. All the bonds between cations and anions together form a three-dimensional network.

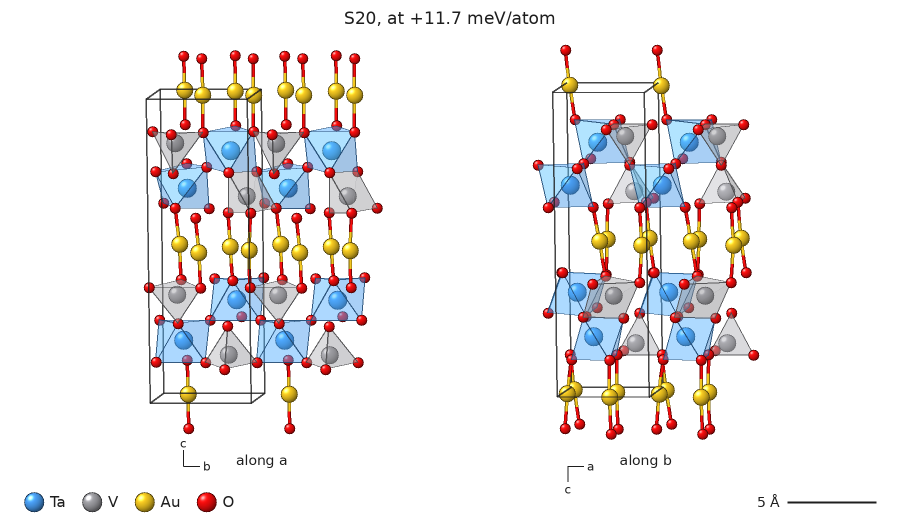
S20, at +11.7 meV/atom, seen along a (left) and along b (right), with its conventional cell outlined. Polyhedra are drawn round Ta and V.

S21, with 40 atoms in the cell that was calculated:
P1; a 5.247, b 5.801, c 17.587, α 80.9, β 85.3, γ 89.9
Ta 0.906 0.782 0.186
Ta 0.096 0.221 0.313
Ta 0.899 0.771 0.688
Ta 0.110 0.237 0.820
V 0.529 0.293 0.153
V 0.474 0.705 0.348
V 0.520 0.291 0.652
V 0.621 0.886 0.832
Au 0.738 0.111 0.999
Au 0.240 0.881 0.497
Au 0.737 0.612 0.007
Au 0.250 0.378 0.495
Au 0.751 0.124 0.503
Au 0.239 0.875 0.994
Au 0.739 0.625 0.506
Au 0.239 0.372 0.001
O 0.293 0.437 0.375
O 0.707 0.561 0.126
O 0.754 0.683 0.389
O 0.703 0.054 0.121
O 0.837 0.184 0.388
O 0.160 0.817 0.109
O 0.297 0.946 0.378
O 0.246 0.318 0.116
O 0.003 0.502 0.250
O 0.002 0.001 0.249
O 0.542 0.751 0.253
O 0.464 0.246 0.249
O 0.219 0.410 0.888
O 0.695 0.561 0.626
O 0.726 0.660 0.890
O 0.697 0.058 0.621
O 0.790 0.132 0.879
O 0.155 0.825 0.611
O 0.309 0.948 0.876
O 0.242 0.317 0.613
O 0.006 0.489 0.746
O 0.956 0.978 0.761
O 0.553 0.761 0.753
O 0.451 0.225 0.750
Ta has 6 O at 1.80–2.21 Å; V has 4 or 5 O at 1.65–2.09 Å, not counting any longer bonds; Au has 2 O at 1.98–2.11 Å.
Volume 13.17 Å³/atom. Energy +11.9 meV/atom.

S22, with 40 atoms in the cell that was calculated:
P1; a 5.254, b 5.797, c 17.398, α 95.1, β 93.9, γ 90.0
Ta 0.381 0.670 0.313
Ta 0.146 0.314 0.820
Ta 0.124 0.135 0.187
Ta 0.867 0.749 0.689
V 0.662 0.974 0.832
V 0.768 0.178 0.348
V 0.482 0.246 0.654
V 0.732 0.621 0.154
Au 0.626 0.962 0.500
Au 0.361 0.085 0.995
Au 0.866 0.830 0.007
Au 0.124 0.216 0.501
Au 0.621 0.468 0.501
Au 0.364 0.586 0.001
Au 0.863 0.323 0.000
Au 0.124 0.718 0.501
O 0.611 0.930 0.379
O 0.373 0.068 0.877
O 0.717 0.646 0.250
O 0.963 0.010 0.762
O 0.088 0.746 0.613
O 0.431 0.620 0.117
O 0.794 0.790 0.890
O 0.070 0.191 0.385
O 0.642 0.991 0.621
O 0.338 0.113 0.110
O 0.898 0.868 0.126
O 0.182 0.238 0.617
O 0.607 0.440 0.379
O 0.286 0.539 0.888
O 0.857 0.253 0.880
O 0.160 0.689 0.388
O 0.257 0.907 0.251
O 0.459 0.255 0.752
O 0.251 0.405 0.249
O 0.553 0.791 0.753
O 0.633 0.496 0.622
O 0.888 0.358 0.122
O 0.998 0.507 0.746
O 0.788 0.152 0.252
Ta has 6 O at 1.80–2.20 Å; V has 4 or 5 O at 1.65–2.09 Å, not counting any longer bonds; Au has 2 O at 1.97–2.11 Å.
Volume 13.16 Å³/atom. Energy +12.1 meV/atom.

S23, with 60 atoms in the cell that was calculated:
P1; a 7.793, b 8.910, c 11.917, α 78.3, β 77.2, γ 81.0
Ta 0.616 0.130 0.360
Ta 0.056 0.877 0.300
Ta 0.914 0.139 0.692
Ta 0.388 0.879 0.633
Ta 0.282 0.131 0.027
Ta 0.720 0.876 0.968
V 0.146 0.199 0.388
V 0.527 0.804 0.273
V 0.302 0.161 0.743
V 0.861 0.802 0.606
V 0.809 0.199 0.057
V 0.192 0.806 0.936
Au 0.665 0.497 0.414
Au 0.002 0.507 0.250
Au 0.000 0.503 0.999
Au 0.667 0.502 0.165
Au 0.003 0.485 0.749
Au 0.333 0.511 0.583
Au 0.335 0.503 0.330
Au 0.003 0.501 0.498
Au 0.332 0.499 0.079
Au 0.669 0.507 0.916
Au 0.667 0.513 0.665
Au 0.332 0.497 0.831
O 0.981 0.743 0.473
O 0.364 0.261 0.352
O 0.307 0.745 0.308
O 0.687 0.260 0.191
O 0.988 0.734 0.236
O 0.681 0.269 0.428
O 0.634 0.729 0.383
O 0.035 0.275 0.280
O 0.164 0.002 0.163
O 0.835 0.002 0.332
O 0.516 0.994 0.260
O 0.157 0.009 0.400
O 0.310 0.740 0.805
O 0.723 0.283 0.689
O 0.637 0.750 0.640
O 0.029 0.258 0.522
O 0.313 0.738 0.569
O 0.048 0.250 0.762
O 0.962 0.719 0.716
O 0.371 0.280 0.620
O 0.499 0.003 0.496
O 0.180 0.022 0.671
O 0.859 0.993 0.595
O 0.464 0.008 0.737
O 0.648 0.744 0.139
O 0.025 0.260 0.025
O 0.973 0.746 0.974
O 0.335 0.256 0.859
O 0.653 0.734 0.903
O 0.349 0.271 0.093
O 0.298 0.732 0.046
O 0.704 0.275 0.946
O 0.830 0.001 0.830
O 0.500 0.001 0.000
O 0.186 0.000 0.919
O 0.822 0.009 0.067
Ta has 6 O at 1.80–2.20 Å; V has 4 or 5 O at 1.66–2.08 Å, not counting any longer bonds; Au has 2 O at 1.98–2.11 Å.
Volume 13.08 Å³/atom. Energy +12.2 meV/atom.

S24, with 40 atoms in the cell that was calculated:
P1; a 5.114, b 5.811, c 17.241, α 85.4, β 87.9, γ 89.2
Ta 0.530 0.556 0.188
Ta 0.214 0.129 0.688
Ta 0.739 0.023 0.315
Ta 0.203 0.597 0.819
V 0.717 0.483 0.681
V 0.147 0.060 0.154
V 0.694 0.945 0.823
V 0.116 0.509 0.353
Au 0.404 0.970 0.502
Au 0.341 0.847 0.998
Au 0.904 0.733 0.503
Au 0.837 0.612 0.995
Au 0.409 0.469 0.512
Au 0.331 0.346 0.006
Au 0.909 0.231 0.506
Au 0.835 0.109 0.998
O 0.335 0.942 0.615
O 0.835 0.695 0.623
O 0.636 0.792 0.250
O 0.801 0.132 0.880
O 0.641 0.293 0.252
O 0.310 0.376 0.891
O 0.313 0.811 0.122
O 0.779 0.570 0.110
O 0.477 0.004 0.388
O 0.399 0.852 0.877
O 0.945 0.762 0.381
O 0.886 0.675 0.878
O 0.430 0.412 0.631
O 0.323 0.321 0.125
O 0.914 0.239 0.626
O 0.851 0.075 0.116
O 0.407 0.503 0.394
O 0.547 0.638 0.757
O 0.037 0.908 0.760
O 0.544 0.137 0.749
O 0.171 0.534 0.256
O 0.940 0.249 0.384
O 0.104 0.036 0.251
O 0.040 0.413 0.745
Ta has 6 O at 1.80–2.17 Å; V has 4 or 5 O at 1.64–2.05 Å, not counting any longer bonds; Au has 2 O at 1.97–2.12 Å.
Volume 12.76 Å³/atom. Energy +12.3 meV/atom.

S25, with 40 atoms in the cell that was calculated:
Cm; a 34.808, b 5.801, c 5.248, α 90.0, β 97.1, γ 90.0
Ta 2a 0.509 0.000 0.921
Ta 2a 0.758 0.000 0.732
Ta 2a 0.572 0.500 0.194
Ta 2a 0.824 0.500 0.782
V 2a 0.741 0.500 0.346
V 2a 0.991 0.000 0.519
V 2a 0.840 0.000 0.421
V 2a 0.590 0.000 0.596
Au 2a 0.916 0.500 0.134
Au 2a 0.667 0.000 0.962
Au 4b 0.665 0.750 0.466
Au 4b 0.916 0.254 0.643
Au 2a 0.912 0.000 0.147
Au 2a 0.666 0.500 0.976
O 2a 0.973 0.500 0.140
O 2a 0.724 0.000 0.968
O 2a 0.542 0.000 0.597
O 4b 0.791 0.251 0.848
O 2a 0.858 0.500 0.068
O 4b 0.604 0.255 0.438
O 2a 0.725 0.500 0.029
O 4b 0.977 0.255 0.680
O 4b 0.856 0.257 0.595
O 2a 0.609 0.500 0.978
O 2a 0.854 0.000 0.126
O 2a 0.971 0.000 0.211
O 4b 0.725 0.757 0.496
O 4b 0.541 0.750 0.057
O 2a 0.792 0.000 0.401
O 2a 0.789 0.500 0.397
O 2a 0.609 0.000 0.906
O 2a 0.539 0.500 0.515
Ta has 6 O at 1.80–2.23 Å; V has 4 O at 1.66–1.81 Å; Au has 2 O at 1.98–2.08 Å.
Volume 13.15 Å³/atom. Energy +12.4 meV/atom.

S26, with 40 atoms in the cell that was calculated:
P1; a 5.216, b 5.826, c 17.541, α 99.1, β 96.1, γ 90.5
Ta 0.485 0.519 0.028
Ta 0.680 0.770 0.523
Ta 0.520 0.069 0.161
Ta 0.951 0.332 0.649
V 0.283 0.257 0.488
V 0.111 0.000 0.990
V 0.345 0.851 0.686
V 0.021 0.410 0.157
Au 0.717 0.429 0.838
Au 0.913 0.690 0.333
Au 0.420 0.933 0.344
Au 0.214 0.671 0.836
Au 0.721 0.931 0.843
Au 0.916 0.190 0.330
Au 0.408 0.433 0.334
Au 0.222 0.177 0.836
O 0.697 0.492 0.952
O 0.892 0.739 0.448
O 0.152 0.523 0.085
O 0.814 0.551 0.587
O 0.739 0.368 0.725
O 0.329 0.348 0.213
O 0.977 0.234 0.447
O 0.239 0.726 0.957
O 0.188 0.610 0.715
O 0.423 0.891 0.229
O 0.855 0.168 0.212
O 0.652 0.869 0.725
O 0.797 0.999 0.960
O 0.438 0.986 0.462
O 0.443 0.496 0.457
O 0.267 0.233 0.957
O 0.594 0.815 0.083
O 0.353 0.802 0.590
O 0.663 0.331 0.096
O 0.275 0.306 0.584
O 0.189 0.121 0.715
O 0.936 0.637 0.217
O 0.816 0.050 0.587
O 0.162 0.073 0.090
Ta has 6 O at 1.80–2.22 Å; V has 4 or 5 O at 1.65–2.06 Å, not counting any longer bonds; Au has 2 O at 1.97–2.12 Å.
Volume 13.08 Å³/atom. Energy +12.4 meV/atom.

S27, with 40 atoms in the cell that was calculated:
P1; a 5.137, b 5.800, c 17.257, α 84.5, β 87.8, γ 90.0
Ta 0.718 0.461 0.687
Ta 0.530 0.557 0.188
Ta 0.735 0.021 0.316
Ta 0.200 0.609 0.818
V 0.211 0.113 0.681
V 0.145 0.060 0.154
V 0.693 0.956 0.823
V 0.117 0.505 0.352
Au 0.405 0.957 0.506
Au 0.342 0.855 0.998
Au 0.903 0.719 0.498
Au 0.837 0.621 0.995
Au 0.406 0.453 0.511
Au 0.332 0.355 0.007
Au 0.910 0.213 0.506
Au 0.835 0.118 0.997
O 0.333 0.929 0.623
O 0.842 0.680 0.613
O 0.632 0.791 0.251
O 0.802 0.144 0.879
O 0.637 0.292 0.253
O 0.309 0.390 0.892
O 0.313 0.814 0.122
O 0.779 0.576 0.110
O 0.478 0.995 0.391
O 0.400 0.865 0.877
O 0.944 0.756 0.380
O 0.884 0.687 0.877
O 0.414 0.384 0.629
O 0.323 0.324 0.126
O 0.931 0.206 0.628
O 0.852 0.078 0.115
O 0.406 0.497 0.393
O 0.542 0.654 0.758
O 0.051 0.923 0.759
O 0.552 0.144 0.745
O 0.170 0.532 0.256
O 0.940 0.243 0.383
O 0.099 0.034 0.250
O 0.043 0.416 0.748
Ta has 6 O at 1.81–2.17 Å; V has 4 or 5 O at 1.64–2.13 Å, not counting any longer bonds; Au has 2 O at 1.98–2.12 Å.
Volume 12.79 Å³/atom. Energy +12.6 meV/atom.

S28, with 20 atoms in the cell that was calculated:
Pma2; a 5.818, b 8.588, c 5.359, α 90.0, β 90.0, γ 90.0
Ta 2c 0.250 0.868 0.438
V 2c 0.750 0.804 0.070
Au 2c 0.250 0.492 0.733
Au 2b 0.000 0.500 0.232
O 4d 0.507 0.260 0.228
O 2c 0.750 0.278 0.678
O 2c 0.250 0.258 0.774
O 2a 0.000 0.000 0.532
O 2c 0.250 0.003 0.087
Ta has 6 O at 1.80–2.21 Å; V has 4 O at 1.66–1.80 Å; Au has 2 O at 2.00–2.06 Å.
Volume 13.39 Å³/atom. Energy +12.6 meV/atom.

The lowest state's formation energy from the elements is -1.792 eV per atom. It lies at +80.6 meV/atom against the lowest mixture of the competing phases that were tried. At 0 K in this potential, TaVAu2O6 is unstable against decomposition into V2O5, Ta9VO25, Au2O3 and Au. In this potential, at 100, 200 and 300 K TaVAu2O6 is unstable, and would split into Au, Ta9VO25, V2O5 and O2 gas; at 450, 600, 750 and 900 K it is unstable, and would split into Au, TaVO5 and O2 gas.
